# Inelastic neutron scattering: MgCu2Se3O8, polymorph S817

The nominal charges in MgCu2Se3O8 are Mg +2, Cu +1, Se +4 and O -2.

The phonons here are calculated in the learned interatomic potential that was used for the structure search.

A neutron that creates a phonon loses that phonon's energy, so the scattering at each momentum transfer Q maps the spectrum. For one mode of angular frequency ω and eigenvector e, the strength is |Σ b·exp(−Q·U·Q/2)·(Q·e)/√m|²·(n + 1)·ħ/(2ω). Σ runs over the primitive cell's N atoms, b is the natural element's coherent scattering length in pymatgen's table, U the atom's mean square displacement, m its mass and n the mode's occupation. The dynamical matrix is taken at Q with the atoms' positions in its phases, so e already holds the phase factor through which the atoms interfere. S(Q, E) is the sum of the strengths in an energy bin, averaged over the directions of Q, and divided by N and by the bin's width. Modes under 0.1 THz are left out.

## Polymorph S817

The phonons are the learned potential's, from a supercell of 2688 atoms. In each of 40 shells of Q, 0.25 1/Å thick, 100 vectors were drawn at random. The table gives S(Q, E) in thousandths of fm² per meV and atom, averaged over ranges of Q in 1/Å. Empty rows are skipped. Below the optical modes the scattering comes from few of the vectors, and is the least sure. Warming fills the low modes, but its thermal factor also weakens every one-phonon line, so the warm spectrum can lie under the cold one at high energies.

| Energy (meV) | 20 K, Q 0 to 2 | 20 K, Q 2 to 4 | 20 K, Q 4 to 6 | 20 K, Q 6 to 8 | 20 K, Q 8 to 10 | 300 K, Q 2 to 10 |
| --- | --- | --- | --- | --- | --- | --- |
| 0.0 to 2.6 | 1.6 | 28.3 | 56.6 | 41.5 | 132.6 | 312.8 |
| 2.6 to 5.2 | 5.5 | 46.3 | 133.3 | 251.3 | 332.7 | 597.6 |
| 5.2 to 7.8 | 6.0 | 42.6 | 126.3 | 225.7 | 347.8 | 406.2 |
| 7.8 to 10.4 | 5.5 | 37.5 | 104.1 | 169.8 | 267.6 | 239.0 |
| 10.4 to 13.0 | 4.9 | 31.7 | 93.8 | 166.4 | 244.7 | 182.1 |
| 13.0 to 15.6 | 3.8 | 29.4 | 85.8 | 140.8 | 218.1 | 139.0 |
| 15.6 to 18.2 | 3.0 | 25.6 | 68.5 | 117.3 | 175.0 | 100.8 |
| 18.2 to 20.8 | 2.5 | 21.9 | 62.8 | 108.1 | 158.0 | 84.9 |
| 20.8 to 23.4 | 2.0 | 19.5 | 48.7 | 86.5 | 122.9 | 61.1 |
| 23.4 to 26.0 | 1.4 | 16.5 | 40.4 | 74.9 | 105.3 | 49.8 |
| 26.0 to 28.6 | 1.7 | 16.2 | 40.0 | 73.4 | 100.2 | 46.6 |
| 28.6 to 31.2 | 0.8 | 6.8 | 18.8 | 32.5 | 46.6 | 20.4 |
| 31.2 to 33.8 | 1.3 | 9.8 | 23.4 | 43.3 | 61.0 | 26.4 |
| 33.8 to 36.4 | 1.1 | 7.9 | 21.8 | 37.5 | 53.6 | 22.2 |
| 36.4 to 39.0 | 0.5 | 3.0 | 8.2 | 14.7 | 23.1 | 9.1 |
| 39.0 to 41.6 | 1.2 | 9.4 | 22.2 | 38.3 | 51.5 | 19.1 |
| 41.6 to 44.2 | 1.0 | 6.5 | 16.9 | 26.7 | 41.5 | 13.5 |
| 44.2 to 46.8 | 1.3 | 10.1 | 26.9 | 45.5 | 61.2 | 23.3 |
| 46.8 to 49.4 | 1.6 | 10.4 | 27.4 | 50.0 | 68.6 | 24.9 |
| 49.4 to 52.0 | 1.5 | 8.4 | 21.3 | 38.9 | 61.3 | 20.0 |
| 52.0 to 54.6 | 1.1 | 6.8 | 17.4 | 32.0 | 47.1 | 16.7 |
| 54.6 to 57.2 | 1.0 | 6.0 | 15.2 | 25.2 | 42.4 | 13.9 |
| 57.2 to 59.8 | 1.1 | 6.1 | 17.0 | 26.6 | 43.9 | 14.8 |
| 59.8 to 62.4 | 0.7 | 3.7 | 11.0 | 15.5 | 25.8 | 9.0 |
| 65.1 to 67.7 | 0.4 | 2.6 | 6.7 | 11.2 | 15.8 | 5.1 |
| 67.7 to 70.3 | 0.4 | 2.4 | 4.9 | 9.6 | 15.5 | 4.4 |
| 70.3 to 72.9 | 0.4 | 2.6 | 6.9 | 11.7 | 17.0 | 6.0 |
| 72.9 to 75.5 | 0.3 | 1.8 | 4.7 | 8.5 | 14.1 | 4.5 |
| 83.3 to 85.9 | 0.5 | 4.2 | 10.4 | 19.3 | 28.5 | 9.6 |
| 85.9 to 88.5 | 0.3 | 2.4 | 4.9 | 9.4 | 13.5 | 4.7 |
| 88.5 to 91.1 | 0.3 | 1.8 | 4.6 | 8.4 | 10.9 | 3.9 |
| 91.1 to 93.7 | 0.5 | 4.0 | 9.0 | 16.5 | 22.3 | 7.1 |
| 93.7 to 96.3 | 0.6 | 3.4 | 8.0 | 16.0 | 23.7 | 7.5 |
| 96.3 to 98.9 | 0.9 | 4.4 | 9.4 | 20.5 | 27.1 | 9.0 |
| 98.9 to 101.5 | 0.4 | 1.6 | 3.8 | 8.0 | 10.8 | 3.5 |
| 101.5 to 104.1 | 0.2 | 1.1 | 2.7 | 4.2 | 5.8 | 1.9 |
| 109.3 to 111.9 | 0.7 | 3.2 | 7.0 | 13.3 | 19.3 | 5.1 |
| 114.5 to 117.1 | 0.6 | 3.0 | 6.4 | 12.6 | 18.2 | 5.1 |
| 117.1 to 119.7 | 0.0 | 0.1 | 0.3 | 0.6 | 0.8 | 0.2 |

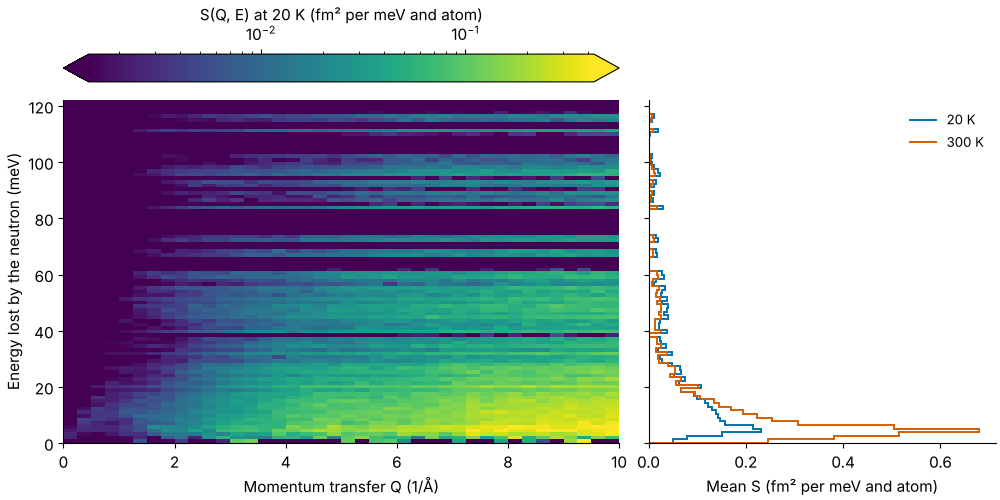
The coherent one-phonon scattering by a powder of S817 at 20 K (left, on a logarithmic scale), and its mean over Q from 2 to 10 1/Å at two temperatures (right). The speckle comes from sampling 100 vectors in each shell of Q.

These are the peaks of the mean spectrum at 20 K. A peak is a bin, 1.30 meV wide, that stands over three combined standard errors above the dip between it and any higher one. The search starts after the first bin that lies wholly above 0.1 THz, and at most the ten highest are listed.

| Energy (meV) | THz | S (fm² per meV and atom) | Standard error of S over ten batches of directions |
| --- | --- | --- | --- |
| 4.6 | 1.10 | 0.2317 | ±0.0099 |
| 20.2 | 4.88 | 0.1079 | ±0.0020 |
| 22.8 | 5.51 | 0.0755 | ±0.0019 |
| 25.4 | 6.13 | 0.0662 | ±0.0015 |
| 31.9 | 7.71 | 0.0483 | ±0.0007 |
| 34.5 | 8.34 | 0.0352 | ±0.0011 |
| 39.7 | 9.59 | 0.0389 | ±0.0011 |
| 44.9 | 10.85 | 0.0407 | ±0.0009 |
| 48.8 | 11.80 | 0.0392 | ±0.0010 |
| 51.4 | 12.43 | 0.0373 | ±0.0009 |

## Limits

As a test, six supercells were drawn from the harmonic phonons' own distribution of displacements, with zero-point motion. This is the rms force that the harmonic constants miss in them, as a share of the whole, at the first of 100, 300 and 600 K where it passes 40%. The test's supercell is smaller than the phonons', and has harmonic constants of its own. A large share need not shift an element's mean frequency much.

| T (K) | All atoms of S817 | O | Mg | Cu | Se |
| --- | --- | --- | --- | --- | --- |
| 600 | 44% | 47% | 48% | 35% | 41% |

The bars cover the sampling alone. Incoherent scattering, absorption, scattering by several phonons and the modes' widths are left out, as is which Q and E an instrument can reach. With the force constants interpolated between the supercell's own wave vectors, S817 has imaginary modes down to 0.29i THz, which are left out of any sum that meets them. At q = (0, 1/2, 0) in the conventional cell's reciprocal axes, interpolation gives 0.29i THz, and a supercell that holds that wave vector gives 0.33i THz. So the structure may distort when cold, and values that hang on the lowest modes are unsure. In S817 44% of the rms force at 600 K isn't harmonic, so its values at that temperature and above are rough. No separate long-range electric term is added to the phonons, so the splitting of longitudinal from transverse optical modes is missing at Γ and rough near it. The potential has no spins, and magnetic scattering is left out.
